# Isotope shifts of the vibrations: Si3Ge3C10Se2S2N20F20, polymorph S2

The nominal charges in Si3Ge3C10Se2S2N20F20 are Si +4, Ge +4, C +4, Se +4, S +4, N -3 and F -1.

The modes are from r²SCAN+rVV10, in our DFT code. The modes at 7 cm⁻¹ (A), 13 cm⁻¹ (A) and 16 cm⁻¹ (A) can't be told from zero, as the noise in the force constants is worth up to 26 cm⁻¹ there. Such modes are left out below.

Changing an isotope changes the masses and leaves the force constants alone, so the shifts show which atoms each line belongs to. The dynamical matrix was built again from the force constants that were calculated for the vibrations at Γ, with each of the elements below in turn given another mass, and modes were paired by the overlap of their eigenvectors. A star marks a pair whose squared overlap is under 0.7, where the new mass mixes neighbouring modes and the shift means little. The masses are physical constants.

| Element | Usual mass (amu) | Substituted mass (amu) |
| --- | --- | --- |
| C | 12.011 | 13.003 |
| N | 14.007 | 15.000 |
| Si | 28.085 | 29.974 |
| S | 32.060 | 33.968 |
| Ge | 72.630 | 75.921 |
| Se | 78.971 | 81.917 |

| cm⁻¹ | Symmetry | C's share (%), and shift with ¹³C (cm⁻¹) | N's share (%), and shift with ¹⁵N (cm⁻¹) | Si's share (%), and shift with ³⁰Si (cm⁻¹) | S's share (%), and shift with ³⁴S (cm⁻¹) | Ge's share (%), and shift with ⁷⁶Ge (cm⁻¹) | Se's share (%), and shift with ⁸²Se (cm⁻¹) |
| --- | --- | --- | --- | --- | --- | --- | --- |
| 17.2 | A | 3, -0.02 | 33, -0.20 | 4, -0.03 | 4, -0.02 | 12, -0.05 | 13, -0.04 |
| 22.1 | A | 4, -0.04 | 36, -0.28 | 7, -0.05 | 4, -0.02 | 6, -0.03 | 3, -0.01 |
| 25.0 | A | 3, -0.03 | 46, -0.40 | 3, -0.02 | 1, -0.01 | 14, -0.08 | 1, -0.01 |
| 29.2 | A | 4, -0.05 | 32, -0.34 | 6, -0.05 | 4, -0.04 | 9, -0.06 | 7, -0.04 |
| 30.4 | A | 2, -0.03 | 32, -0.34 | 7, -0.07 | 2, -0.02 | 8, -0.05 | 10, -0.05 |
| 31.9 | A | 3, -0.04 | 47, -0.52 | 6, -0.07 | 2, -0.02 | 7, -0.05 | 2, -0.01 |
| 35.2 | A | 2, -0.03 | 45, -0.57 | 5, -0.06 | 2, -0.03 | 2, -0.02 | 6, -0.04 |
| 36.5 | A | 1, -0.02 | 36, -0.46 | 4, -0.06 | 1, -0.01 | 2, -0.02 | 3, -0.02 |
| 37.0 | A | 1, -0.02 | 59, -0.74 | 5, -0.06 | 0, -0.01 | 2, -0.02 | 3, -0.02 |
| 39.4 | A | 4, -0.06 | 38, -0.55 | 4, -0.05 | 3, -0.04 | 9, -0.08 | 13, -0.10 |
| 40.3 | A | 7, -0.12 | 40, -0.55 | 4, -0.06 | 6, -0.07 | 7, -0.07 | 4, -0.03 |
| 41.1 | A | 2, -0.04 | 30, -0.41 | 10, -0.14 | 2, -0.02 | 5, -0.05 | 9, -0.07 |
| 41.9 | A | 6, -0.09 | 53, -0.78 | 2, -0.03 | 3, -0.04 | 5, -0.04 | 4, -0.03 |
| 42.6 | A | 2, -0.03 | 54, -0.77 | 2, -0.02 | 9, -0.12 | 2, -0.01 | 4, -0.03 |
| 43.6 | A | 4, -0.06 | 46, -0.68 | 4, -0.06 | 6, -0.08 | 4, -0.04 | 2, -0.02 |
| 44.9 | A | 2, -0.03 | 30, -0.47 | 5, -0.08 | 5, -0.07 | 5, -0.05 | 9, -0.07 |
| 49.1 | A | 1, -0.03 | 88, -1.45 | 2, -0.02 | 1, -0.01 | 1, -0.01 | 0, 0.00 |
| 50.1 | A | 2, -0.03 | 71, -1.23 | 3, -0.05 | 3, -0.05 | 4, -0.05 | 2, -0.02 |
| 50.8 | A | 3, -0.05 | 37, -0.67 | 9, -0.16 | 4, -0.06 | 3, -0.03 | 7, -0.07 |
| 51.5 | A | 3, -0.05 | 41, -0.68 | 5, -0.09 | 6, -0.08 | 2, -0.03 | 14, -0.13 |
| 53.6 | A | 2, -0.04 | 41, -0.76 | 5, -0.10 | 4, -0.06 | 7, -0.09 | 1, -0.01 |
| 55.6 | A | 1, -0.03 | 50, -0.95 | 2, -0.04 | 3, -0.05 | 4, -0.05 | 9, -0.10 |
| 56.6 | A | 1, -0.03 | 56, -1.07 | 4, -0.07 | 2, -0.03 | 2, -0.03 | 2, -0.03 |
| 59.2 | A | 2, -0.05 | 43, -0.86 | 3, -0.05 | 5, -0.09 | 2, -0.03 | 21, -0.22 |
| 62.6 | A | 1, -0.04 | 62, -1.34 | 5, -0.10 | 0, 0.00 | 1, -0.02 | 1, -0.01 |
| 63.0 | A | 1, -0.03 | 71, -1.53 | 2, -0.05 | 1, -0.02 | 1, -0.01 | 3, -0.03 |
| 64.4 | A | 1, -0.02 | 54, -1.18 | 5, -0.11 | 0, -0.01 | 6, -0.09 | 5, -0.06 |
| 66.0 | A | 2, -0.05 | 75, -1.66 | 1, -0.03 | 4, -0.09 | 3, -0.04 | 1, -0.01 |
| 66.6 | A | 5, -0.13 | 59, -1.39 | 3, -0.06 | 4, -0.07 | 3, -0.05 | 1, -0.01 |
| 68.5 | A | 5, -0.16 | 47, -1.12 | 5, -0.11 | 4, -0.08 | 6, -0.09 | 1, -0.01 |
| 69.2 | A | 2, -0.05 | 69, -1.62 | 3, -0.06 | 5, -0.09 | 2, -0.03 | 3, -0.04 |
| 71.4 | A | 5, -0.13 | 54, -1.28 | 2, -0.04 | 5, -0.10 | 4, -0.06 | 7, -0.09 |
| 72.8 | A | 2, -0.05 | 61, -1.50 | 5, -0.12 | 3, -0.06 | 3, -0.06 | 1, -0.02 |
| 74.4 | A | 3, -0.07 | 64, -1.56 | 4, -0.09 | 3, -0.06 | 2, -0.03 | 2, -0.03 |
| 75.0 | A | 1, -0.02 | 68, -1.88 | 3, -0.07 | 5, -0.09 | 1, -0.02 | 2, -0.02 |
| 75.8 | A | 1, -0.03 | 51, -1.32* | 4, -0.10 | 0, -0.01 | 4, -0.07 | 1, -0.02 |
| 76.5 | A | 2, -0.06 | 60, -1.33 | 4, -0.09 | 2, -0.03 | 6, -0.10 | 1, -0.01 |
| 80.8 | A | 1, -0.02 | 34, -0.97 | 7, -0.19 | 2, -0.05 | 4, -0.07 | 1, -0.01 |
| 82.5 | A | 1, -0.05 | 46, -1.08* | 6, -0.15 | 2, -0.05 | 3, -0.05 | 2, -0.03 |
| 83.6 | A | 2, -0.06 | 79, -2.53* | 1, -0.02 | 1, -0.02 | 3, -0.06 | 2, -0.03 |
| 84.1 | A | 1, -0.03 | 77, -2.16 | 1, -0.01 | 0, -0.01 | 8, -0.14 | 0, 0.00 |
| 84.3 | A | 3, -0.11 | 61, -1.66 | 2, -0.04 | 2, -0.04 | 3, -0.04 | 0, -0.01 |
| 87.9 | A | 3, -0.11 | 68, -2.13 | 2, -0.05 | 4, -0.10 | 2, -0.03 | 8, -0.13 |
| 88.6 | A | 3, -0.11 | 70, -2.02 | 1, -0.03 | 1, -0.03 | 3, -0.05 | 1, -0.02 |
| 90.3 | A | 2, -0.06 | 63, -2.03 | 2, -0.07 | 3, -0.09 | 4, -0.07 | 1, -0.02 |
| 91.8 | A | 1, -0.04 | 65, -2.03 | 2, -0.06 | 1, -0.02 | 1, -0.03 | 2, -0.03 |
| 93.1 | A | 1, -0.04 | 76, -2.29 | 1, -0.02 | 1, -0.02 | 2, -0.05 | 3, -0.05 |
| 93.4 | A | 1, -0.04 | 68, -2.15 | 3, -0.10 | 1, -0.02 | 1, -0.01 | 0, 0.00 |
| 95.6 | A | 3, -0.10 | 67, -2.14 | 2, -0.06 | 0, 0.00 | 1, -0.02 | 0, -0.01 |
| 96.6 | A | 2, -0.10 | 73, -2.31 | 2, -0.05 | 3, -0.10 | 1, -0.02 | 2, -0.04 |
| 100.3 | A | 1, -0.06 | 70, -2.45 | 2, -0.07 | 1, -0.02 | 1, -0.02 | 1, -0.01 |
| 101.4 | A | 1, -0.02 | 76, -2.70 | 2, -0.05 | 1, -0.04 | 1, -0.02 | 1, -0.02 |
| 102.3 | A | 1, -0.02 | 54, -1.93 | 2, -0.07 | 2, -0.06 | 1, -0.03 | 1, -0.03 |
| 103.5 | A | 0, -0.01 | 77, -2.64 | 1, -0.04 | 1, -0.03 | 1, -0.02 | 2, -0.04 |
| 105.4 | A | 1, -0.02 | 81, -2.81 | 1, -0.04 | 0, 0.00 | 2, -0.04 | 1, -0.01 |
| 106.1 | A | 1, -0.04 | 57, -2.00 | 2, -0.07 | 1, -0.03 | 1, -0.02 | 1, -0.01 |
| 108.1 | A | 3, -0.11 | 75, -2.72 | 1, -0.03 | 4, -0.12 | 1, -0.03 | 1, -0.03 |
| 110.0 | A | 1, -0.04 | 66, -2.40 | 1, -0.03 | 1, -0.04 | 1, -0.01 | 1, -0.02 |
| 112.8 | A | 1, -0.03 | 84, -3.16 | 0, -0.01 | 1, -0.02 | 2, -0.04 | 0, -0.01 |
| 113.6 | A | 2, -0.08 | 78, -2.91 | 1, -0.02 | 2, -0.05 | 2, -0.05 | 0, -0.01 |
| 116.9 | A | 1, -0.07 | 74, -2.92 | 1, -0.05 | 1, -0.02 | 2, -0.04 | 1, -0.02 |
| 118.4 | A | 1, -0.07 | 65, -2.90 | 0, -0.01 | 1, -0.05 | 3, -0.08 | 4, -0.09 |
| 121.0 | A | 1, -0.06 | 76, -3.20 | 0, -0.01 | 2, -0.07 | 3, -0.07 | 4, -0.08 |
| 122.2 | A | 1, -0.07 | 87, -3.55 | 0, -0.01 | 3, -0.10 | 0, -0.01 | 0, -0.01 |
| 124.7 | A | 2, -0.10 | 47, -2.21* | 1, -0.02 | 1, -0.05 | 2, -0.05 | 4, -0.09 |
| 125.6 | A | 2, -0.13 | 52, -1.85* | 0, -0.01 | 2, -0.07 | 1, -0.04 | 4, -0.09 |
| 126.8 | A | 4, -0.20 | 17, -1.17* | 0, -0.01 | 1, -0.04 | 4, -0.10 | 1, -0.03 |
| 128.7 | A | 3, -0.17 | 58, -2.08* | 2, -0.09 | 1, -0.03 | 1, -0.02 | 1, -0.02 |
| 131.9 | A | 0, -0.01 | 85, -3.60 | 0, -0.02 | 0, -0.02 | 1, -0.03 | 1, -0.02 |
| 134.5 | A | 1, -0.07 | 71, -3.17 | 0, -0.02 | 1, -0.02 | 2, -0.08 | 1, -0.03 |
| 137.5 | A | 2, -0.13 | 30, -1.29 | 0, -0.02 | 0, -0.02 | 18, -0.55 | 10, -0.25 |
| 142.9 | A | 1, -0.07 | 62, -2.89 | 2, -0.09 | 1, -0.04 | 4, -0.13 | 2, -0.06 |
| 144.9 | A | 1, -0.06 | 73, -3.78 | 1, -0.07 | 1, -0.02 | 2, -0.10 | 1, -0.03 |
| 146.1 | A | 3, -0.21 | 62, -3.27 | 2, -0.10 | 1, -0.05 | 3, -0.09 | 0, 0.00 |
| 148.9 | A | 1, -0.05 | 11, -0.27 | 0, -0.01 | 3, -0.14 | 30, -0.94 | 9, -0.24 |
| 151.1 | A | 3, -0.21 | 59, -3.17 | 2, -0.08 | 1, -0.05 | 3, -0.10 | 1, -0.04 |
| 153.8 | A | 4, -0.31 | 30, -1.34 | 1, -0.03 | 3, -0.18 | 9, -0.35 | 6, -0.19 |
| 154.9 | A | 6, -0.35 | 16, -0.57 | 0, -0.01 | 8, -0.35 | 9, -0.28 | 6, -0.15 |
| 160.4 | A | 5, -0.41 | 8, -0.52 | 0, -0.02 | 18, -0.83 | 16, -0.59 | 2, -0.07 |
| 161.7 | A | 10, -0.61 | 24, -1.13 | 1, -0.04 | 7, -0.29 | 12, -0.44 | 0, 0.00 |
| 170.8 | A | 4, -0.32 | 3, -0.14 | 0, -0.01 | 8, -0.42 | 16, -0.61 | 17, -0.55 |
| 178.3 | A | 12, -0.93 | 1, -0.08 | 0, -0.01 | 24, -1.19 | 17, -0.68 | 3, -0.15 |
| 179.5 | A | 4, -0.27 | 1, -0.06 | 0, -0.02 | 4, -0.20 | 10, -0.41 | 28, -0.86 |
| 202.5 | A | 20, -1.69 | 32, -2.27 | 1, -0.06 | 2, -0.10 | 12, -0.54 | 0, 0.00 |
| 210.5 | A | 2, -0.19 | 1, -0.04 | 0, -0.01 | 5, -0.31 | 14, -0.65 | 45, -1.74 |
| 219.1 | A | 30, -2.64 | 7, -0.52 | 0, -0.02 | 14, -0.90 | 2, -0.10 | 0, 0.00 |
| 232.6 | A | 23, -2.71 | 2, -0.17 | 0, -0.01 | 13, -0.99 | 2, -0.11 | 0, 0.00 |
| 238.7 | A | 22, -1.80 | 7, -0.54 | 0, -0.02 | 11, -0.69 | 11, -0.48* | 0, -0.01 |
| 239.1 | A | 5, -0.48 | 1, -0.07 | 0, 0.00 | 4, -0.29 | 18, -1.09* | 9, -0.55 |
| 243.6 | A | 2, -0.35 | 0, -0.03 | 0, 0.00 | 1, -0.05 | 6, -0.29 | 40, -1.69 |
| 247.5 | A | 15, -1.85* | 4, -0.38 | 0, -0.02 | 4, -0.26 | 7, -0.42 | 0, -0.01 |
| 249.5 | A | 34, -2.86* | 7, -0.56 | 0, -0.01 | 8, -0.49 | 4, -0.18 | 1, -0.03 |
| 257.3 | A | 36, -4.12 | 2, -0.17 | 0, -0.03 | 4, -0.30 | 1, -0.07 | 4, -0.17 |
| 261.0 | A | 7, -0.39 | 1, -0.13 | 0, -0.02 | 1, -0.08 | 1, -0.05 | 0, -0.01 |
| 265.1 | A | 1, -0.16 | 0, -0.04 | 0, -0.02 | 0, 0.00 | 0, -0.01 | 0, -0.01 |
| 269.9 | A | 5, -0.57 | 5, -0.76 | 0, -0.02 | 1, -0.09 | 1, -0.09 | 1, -0.06 |
| 271.6 | A | 4, -0.48 | 2, -0.26 | 0, -0.03 | 1, -0.08 | 3, -0.18 | 3, -0.14 |
| 273.1 | A | 5, -0.61 | 14, -0.98 | 1, -0.08 | 1, -0.11 | 2, -0.11 | 2, -0.10 |
| 279.7 | A | 3, -0.44 | 0, -0.04 | 0, -0.01 | 27, -2.15 | 8, -0.48 | 29, -1.44 |
| 285.0 | A | 47, -5.40 | 2, -0.19 | 0, -0.02 | 1, -0.07 | 15, -1.01 | 0, 0.00 |
| 289.1 | A | 6, -1.35* | 0, -0.01 | 0, -0.01 | 1, -0.06 | 29, -2.10 | 24, -1.30 |
| 290.5 | A | 15, -0.78* | 0, -0.02 | 0, -0.02 | 3, -0.18 | 17, -0.81 | 9, -0.35 |
| 301.1 | A | 46, -4.82 | 14, -1.40 | 0, -0.04 | 4, -0.34 | 19, -1.22 | 0, 0.00 |
| 308.0 | A | 6, -0.68 | 0, -0.01 | 1, -0.11 | 1, -0.05 | 23, -1.53 | 3, -0.16 |
| 315.0 | A | 26, -3.26 | 9, -1.04 | 6, -0.63 | 5, -0.47 | 3, -0.18 | 0, 0.00 |
| 328.9 | A | 2, -0.29 | 0, -0.01 | 0, -0.01 | 8, -0.76 | 48, -3.46 | 37, -2.17 |
| 346.8 | A | 48, -6.43 | 9, -1.04 | 4, -0.53 | 3, -0.29 | 13, -0.99 | 0, 0.00 |
| 363.6 | A | 13, -1.95 | 1, -0.41* | 3, -0.71* | 20, -2.07 | 6, -0.45 | 13, -0.87 |
| 365.8 | A | 5, -0.76 | 17, -1.90* | 20, -2.10* | 1, -0.04 | 1, -0.04 | 0, -0.02 |
| 368.5 | A | 3, -0.51 | 4, -0.75 | 21, -2.55 | 0, -0.01 | 0, -0.02 | 0, -0.01 |
| 372.2 | A | 4, -0.81 | 6, -0.88 | 20, -2.50 | 0, -0.02 | 0, -0.01 | 0, 0.00 |
| 372.5 | A | 1, -0.14 | 0, -0.03 | 18, -2.18 | 2, -0.16 | 2, -0.13 | 1, -0.05 |
| 375.0 | A | 5, -0.73 | 9, -0.82 | 20, -2.42 | 0, -0.02 | 0, -0.04 | 0, 0.00 |
| 376.9 | A | 2, -0.42 | 5, -0.49 | 20, -2.50 | 0, -0.03 | 0, -0.03 | 0, -0.01 |
| 377.9 | A | 0, -0.04 | 1, -0.08 | 21, -2.64 | 0, -0.01 | 0, -0.01 | 0, 0.00 |
| 383.0 | A | 5, -1.10 | 2, -0.28 | 20, -2.55 | 0, -0.03 | 0, -0.03 | 0, 0.00 |
| 397.2 | A | 59, -8.43 | 10, -1.37 | 9, -1.21 | 5, -0.58 | 0, -0.04 | 0, 0.00 |
| 424.9 | A | 48, -8.02 | 7, -0.94 | 4, -0.49 | 35, -4.34 | 2, -0.20 | 0, 0.00 |
| 465.9 | A | 95, -17.22 | 4, -0.73 | 0, -0.01 | 0, -0.06 | 0, -0.02 | 0, 0.00 |
| 475.5 | A | 94, -17.36 | 0, 0.00 | 0, 0.00 | 1, -0.14 | 1, -0.06 | 1, -0.08 |
| 487.4 | A | 49, -9.05 | 28, -4.46 | 5, -0.75 | 15, -1.92 | 0, -0.02 | 0, 0.00 |
| 500.2 | A | 24, -4.75 | 0, 0.00 | 0, 0.00 | 32, -4.56 | 0, -0.01 | 3, -0.24 |
| 540.7 | A | 74, -15.42 | 12, -2.97 | 2, -0.30 | 11, -2.54 | 0, -0.01 | 0, 0.00 |
| 546.8 | A | 64, -13.35 | 14, -1.79 | 1, -0.13 | 21, -2.41 | 0, 0.00 | 0, 0.00 |
| 572.6 | A | 96, -21.37 | 1, -0.15 | 0, 0.00 | 3, -0.47 | 0, -0.02 | 0, 0.00 |
| 622.4 | A | 3, -0.65 | 1, 0.33 | 0, -0.02 | 0, -0.03 | 18, -2.45 | 0, -0.01 |
| 627.0 | A | 59, -15.07 | 33, -7.52 | 2, -0.35 | 2, -0.37 | 1, -0.05 | 0, 0.00 |
| 647.9 | A | 90, -22.71 | 0, 0.00 | 0, 0.00 | 1, -0.24 | 0, -0.06 | 0, -0.02 |
| 667.8 | A | 18, -5.30 | 2, -1.17 | 0, -0.13 | 1, -0.20 | 8, -1.13 | 1, -0.06 |
| 678.8 | A | 26, -3.96 | 25, -6.00 | 8, -1.83 | 6, -1.06 | 3, -0.68 | 0, 0.00 |
| 685.2 | A | 36, 0.04* | 9, -1.66 | 2, -0.29 | 0, -0.08 | 10, -2.65* | 0, 0.00 |
| 685.9 | A | 46, -26.11* | 4, -0.36 | 0, 0.00 | 0, -0.02 | 11, -0.36* | 0, 0.00 |
| 691.4 | A | 0, -0.06 | 0, -0.03 | 0, -0.02 | 0, -0.02 | 19, -2.81 | 0, -0.01 |
| 700.6 | A | 6, -1.32 | 0, -0.07 | 0, 0.00 | 1, -0.10 | 10, -1.61 | 0, 0.00 |
| 711.2 | A | 35, -13.89 | 0, -0.08 | 0, -0.05 | 0, -0.09 | 16, -2.50 | 2, -0.21 |
| 721.3 | A | 2, -0.07 | 0, -0.06 | 0, 0.00 | 0, -0.03 | 22, -3.45 | 0, -0.01 |
| 724.1 | A | 39, -5.41* | 0, -0.07 | 0, -0.04 | 0, -0.09 | 15, -2.27 | 2, -0.23 |
| 730.4 | A | 2, -0.31 | 0, -0.06 | 0, 0.00 | 0, -0.01 | 24, -3.87 | 0, -0.01 |
| 781.7 | A | 0, 0.00 | 0, 0.00 | 0, -0.01 | 0, 0.00 | 0, -0.01 | 0, 0.00 |
| 784.0 | A | 0, 0.00 | 0, 0.00 | 0, -0.03 | 0, 0.00 | 0, 0.00 | 0, 0.00 |
| 813.2 | A | 78, -24.74 | 4, -1.03 | 0, -0.04 | 14, -3.17 | 2, -0.33 | 0, 0.00 |
| 817.5 | A | 66, -20.95 | 0, 0.00 | 0, 0.00 | 11, -2.56 | 1, -0.11 | 3, -0.39 |
| 830.2 | A | 77, -25.29 | 2, -0.71 | 1, -0.44 | 8, -1.82 | 2, -0.35 | 0, 0.00 |
| 867.7 | A | 14, -3.90 | 6, -1.79 | 32, -8.62 | 0, -0.05 | 0, -0.09 | 0, 0.00 |
| 915.7 | A | 89, -31.27 | 0, -0.01 | 0, -0.03 | 7, -1.78 | 1, -0.19 | 1, -0.16 |
| 982.1 | A | 0, -0.01 | 0, -0.01 | 49, -15.37 | 0, 0.00 | 0, 0.00 | 0, 0.00 |
| 991.9 | A | 0, -0.21 | 0, -0.02 | 50, -15.70 | 0, 0.00 | 0, -0.01 | 0, 0.00 |
| 998.4 | A | 0, -0.02 | 0, -0.01 | 51, -16.03 | 0, 0.00 | 0, 0.00 | 0, 0.00 |
| 1003.3 | A | 0, 0.00 | 0, 0.00 | 50, -15.85 | 0, 0.00 | 0, 0.00 | 0, 0.00 |
| 1005.6 | A | 1, 0.31 | 0, -0.07 | 50, -16.00 | 0, 0.00 | 0, 0.00 | 0, 0.00 |
| 1013.5 | A | 0, 0.04 | 0, -0.07 | 50, -16.15 | 0, 0.00 | 0, 0.00 | 0, 0.00 |
| 1020.1 | A | 3, 0.19 | 1, 0.41 | 49, -16.34 | 0, -0.02 | 0, -0.01 | 0, 0.00 |
| 1024.3 | A | 50, -28.93* | 14, -6.80* | 18, -0.79* | 1, -0.41 | 0, -0.08 | 0, 0.00 |
| 1026.3 | A | 19, -0.53 | 5, -0.45 | 38, -17.07* | 1, -0.12 | 0, -0.04 | 0, 0.00 |
| 1084.0 | A | 97, -40.78 | 2, -0.59 | 0, -0.09 | 1, -0.19 | 0, 0.00 | 0, 0.00 |
| 1225.0 | A | 76, -36.14 | 0, 0.00 | 0, -0.01 | 2, -0.59 | 0, -0.01 | 0, -0.01 |
| 1277.2 | A | 95, -47.33 | 0, -0.01 | 0, -0.01 | 4, -1.38 | 0, -0.02 | 0, -0.01 |
| 1317.6 | A | 99, -51.00 | 0, -0.11 | 0, 0.00 | 0, -0.05 | 0, -0.06 | 0, 0.00 |
| 1335.6 | A | 85, -45.72 | 15, -8.20 | 0, -0.18 | 0, -0.05 | 0, 0.00 | 0, 0.00 |
| 1373.5 | A | 90, -48.05 | 9, -4.16 | 0, -0.12 | 0, 0.00 | 0, -0.01 | 0, 0.00 |
| 1487.8 | A | 100, -57.68 | 0, 0.00 | 0, 0.00 | 0, -0.03 | 0, -0.01 | 0, -0.02 |
| 1514.2 | A | 97, -57.60 | 3, -2.41 | 0, -0.02 | 0, -0.03 | 0, 0.00 | 0, 0.00 |
| 1605.2 | A | 27, -14.41 | 72, -36.57 | 1, -0.47 | 0, 0.00 | 0, 0.00 | 0, 0.00 |
| 2175.9 | A | 100, -84.52 | 0, -0.16 | 0, 0.00 | 0, -0.01 | 0, 0.00 | 0, 0.00 |
| 2295.6 | A | 69, -60.98 | 31, -23.61 | 0, -0.01 | 0, 0.00 | 0, 0.00 | 0, 0.00 |
| 2405.9 | A | 0, 0.00 | 100, -81.01 | 0, 0.00 | 0, 0.00 | 0, 0.00 | 0, 0.00 |
| 2406.9 | A | 0, 0.00 | 100, -81.04 | 0, 0.00 | 0, 0.00 | 0, 0.00 | 0, 0.00 |
| 2407.7 | A | 0, 0.00 | 100, -81.07 | 0, 0.00 | 0, 0.00 | 0, 0.00 | 0, 0.00 |
| 2408.8 | A | 0, 0.00 | 100, -81.10 | 0, 0.00 | 0, 0.00 | 0, 0.00 | 0, 0.00 |
| 2409.2 | A | 0, 0.00 | 100, -81.11 | 0, 0.00 | 0, 0.00 | 0, 0.00 | 0, 0.00 |
| 2410.9 | A | 0, 0.00 | 100, -81.17 | 0, 0.00 | 0, 0.00 | 0, 0.00 | 0, 0.00 |
| 2411.8 | A | 0, 0.00 | 100, -81.20 | 0, 0.00 | 0, 0.00 | 0, 0.00 | 0, 0.00 |
| 2413.1 | A | 0, 0.00 | 100, -81.25 | 0, 0.00 | 0, 0.00 | 0, 0.00 | 0, 0.00 |
| 2415.7 | A | 0, 0.00 | 100, -81.34 | 0, 0.00 | 0, 0.00 | 0, 0.00 | 0, 0.00 |

For a small change of mass, or a mode that the element dominates, and unless the mode mixes with a near one of its own symmetry, a shift is close to ω[√(1 − s(1 − m/m′)) − 1], where m and m′ are the two masses and s is the element's share of the kinetic energy. That is exact for a diatomic molecule, and for any mode to first order in the change of mass. For the mode at 2176 cm⁻¹ (A) with ¹³C that is 2175.9 × [√(1 − 0.998 × 0.0763) − 1] = -84.49 cm⁻¹, against -84.52 from the whole matrix. The shifts are harmonic, and leave out the change of volume and the disorder of a mixture of isotopes.

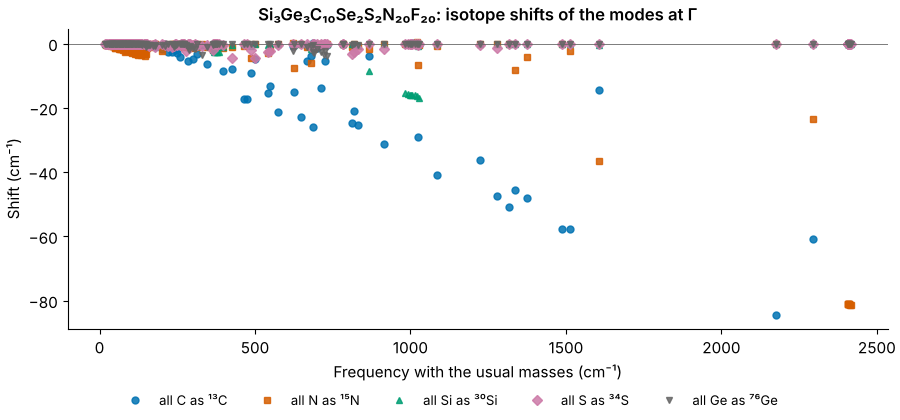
How far each real mode at Γ of polymorph S2 of Si3Ge3C10Se2S2N20F20 moves when all atoms of one element are given another isotope's mass.
